# The electronic properties of each polymorph of BaZn3Au5

BaZn3Au5 is treated as an alloy, with no charges. A search with a learned interatomic potential found its low states, of which a few were chosen to stand for the rest. The states were relaxed in DFT (VASP 6.6.1, r²SCAN+rVV10, PAW, a cutoff of 600 eV, no spin-orbit coupling and no U), keeping their symmetry. They were picked by the potential's energies, as the lowest states of the close polymorphs and of some unlike ones, with samples of the orderings, so some low states are left out. The relaxations used a coarser k-mesh than the final energies and bands. A structure is given by its space group, its conventional cell in Å and degrees, and one atom of each site, with its Wyckoff position and fractional coordinates. Wave vectors and meshes refer to the primitive cell that was calculated, which isn't always the one printed. An atom's neighbours are those within 1.2 times the distance of its nearest, with each distance scaled by the two atoms' covalent radii, and any within the sum of those radii.

The states, with their space group (at a looser tolerance than in the listed structures), their energy in meV per atom above the lowest in DFT and in the learned potential, their volume in Å³/atom, and their r²SCAN+rVV10 gap in eV:
S248 (an ordered state), P1: 0.0, +11.8, 20.18, metal
F3-1 (one ordering of polymorph F1), P-1: +6.7, 0.0, 19.60, metal
F1-1 (one ordering of polymorph F1), C2/c: +6.8, +0.1, 19.58, metal
F1-4 (an ordering of polymorph F1), P-1: +10.9, +2.2, 19.66, metal
F1-16 (an ordering of polymorph F1), P1: +12.2, +4.5, 19.62, metal
F1-73 (an ordering of polymorph F1), P1: +16.9, +8.9, 19.67, metal
F1-288 (an ordering of polymorph F1), P1: +20.6, +14.2, 19.75, metal
S528 (an ordered state), Pbcm: +22.6, +16.4, 19.49, metal
F1-725 (an ordering of polymorph F1), P1: +26.4, +22.8, 19.83, metal
F1-SQS (a special quasirandom structure of polymorph F1), P1: +58.3, +57.0, 20.04, metal

The polymorphs in DFT, with the static energy of the lowest state calculated for each, in meV per atom above the lowest of all and then against the competing mixture:
S248: 0.0, +23.5
F1: +6.7, +30.2
S528: +22.6, +46.1
Of the potential's leading polymorphs, F2, F3 and S606 have no DFT result.
In static DFT BaZn3Au5 lies 23.5 meV/atom above BaZn2Au3, ZnAu and BaZn2Au5, which are DFT's lowest mixture of the solids that the potential put in a mixture at any temperature. With the potential's free energies shifted by DFT, the lowest polymorph with DFT and its free energy above the products in meV per atom are S248 at +23.3 at 100 K, S248 at +23.2 at 300 K, S248 at +23.9 at 450 K, S248 at +24.7 at 600 K and F1 at +17.8 at 900 K. On that basis, at 100, 300, 450, 600 and 900 K BaZn3Au5 is unstable, and would split into BaZn2Au3, BaZn2Au5 and ZnAu.

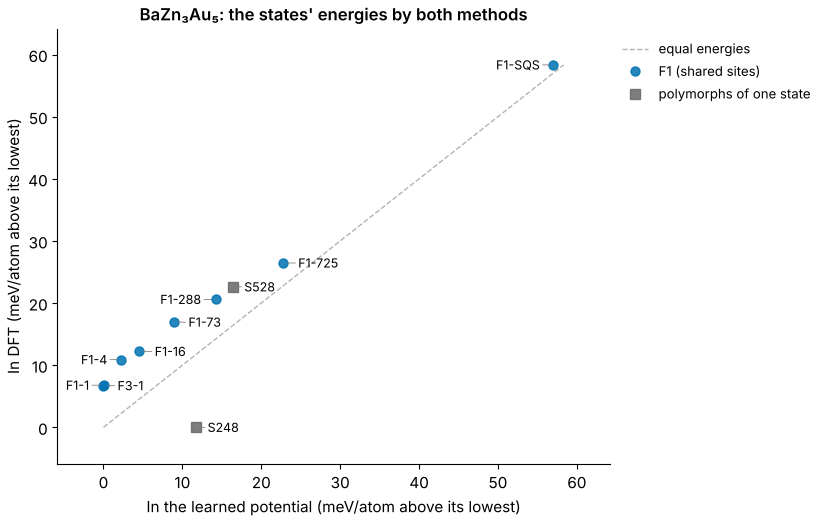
The static energies of the 10 states relaxed in r²SCAN+rVV10 against the learned potential's, by polymorph. DFT puts S248 lowest, and the potential's lowest of these, F3-1, 6.7 meV/atom above it. After a common shift the two differ by 5.7 meV/atom, as a root mean square.

## Each polymorph's properties

Each polymorph has its own properties, averaged over its own orderings and no others. An ordering's share is the potential's, for all the orderings that it stands for, times the Boltzmann factor of what DFT changes in the energy of its cell. Where one ordering's DFT energy is rough, its polymorph keeps the potential's shares, and DFT moves no weight. An error of 1 meV per atom in a large cell is several kT, so DFT's shares can fall on one ordering by chance, and the average under the potential's own shares follows in brackets. The spread is that over the orderings. The polymorphs' properties are for static structures, with no thermal expansion and no shift of the gap by vibrations.

Polymorph S248, which is taken as one ordered structure:
volume: 20.18 Å³/atom
share that is metallic: 1.00
r²SCAN+rVV10 gap: 0.000 eV
density of states at the Fermi level: 0.272 per eV and atom

Polymorph F1 at 100 K, from its state F3-1 alone, its lowest in free energy:
volume: 19.60 Å³/atom
share that is metallic: 1.00
r²SCAN+rVV10 gap: 0.000 eV
density of states at the Fermi level: 0.306 per eV and atom

Polymorph F1 at 200 K, from its state F3-1 alone, its lowest in free energy:
volume: 19.60 Å³/atom
share that is metallic: 1.00
r²SCAN+rVV10 gap: 0.000 eV
density of states at the Fermi level: 0.306 per eV and atom

Polymorph F1 at 300 K, from its state F3-1 alone, its lowest in free energy:
volume: 19.60 Å³/atom
share that is metallic: 1.00
r²SCAN+rVV10 gap: 0.000 eV
density of states at the Fermi level: 0.306 per eV and atom

Polymorph F1 at 450 K: F1-1 39%, F1-4 38%, F1-16 16%, F1-73 4.8%, F1-288 1.5%. That is 3.1 effective orderings, and DFT moved 33% of the weight.
volume: 19.62 Å³/atom, spread 0.04 (19.65)
share that is metallic: 1.00
r²SCAN+rVV10 gap: 0.000 eV
density of states at the Fermi level: 0.315 per eV and atom, spread 0.020 (0.327)

Polymorph F1 at 600 K: F1-4 35%, F1-16 21%, F1-73 14%, F1-1 13%, F1-288 11%. That is 4.6 effective orderings, and DFT moved 24% of the weight.
volume: 19.66 Å³/atom, spread 0.06 (19.66)
share that is metallic: 1.00
r²SCAN+rVV10 gap: 0.000 eV
density of states at the Fermi level: 0.325 per eV and atom, spread 0.014 (0.329)

Polymorph F1 at 750 K: F1-725 24%, F1-288 22%, F1-4 19%, F1-73 17%, F1-16 14%. That is 5.2 effective orderings, and DFT moved 31% of the weight.
volume: 19.71 Å³/atom, spread 0.08 (19.67)
share that is metallic: 1.00
r²SCAN+rVV10 gap: 0.000 eV
density of states at the Fermi level: 0.327 per eV and atom, spread 0.009 (0.330)

Polymorph F1 at 900 K: F1-725 44%, F1-288 24%, F1-73 13%, F1-4 9.1%, F1-16 7.7%. That is 3.5 effective orderings, and DFT moved 34% of the weight.
volume: 19.76 Å³/atom, spread 0.08 (19.70)
share that is metallic: 1.00
r²SCAN+rVV10 gap: 0.000 eV
density of states at the Fermi level: 0.326 per eV and atom, spread 0.007 (0.329)

Polymorph F1 at 1050 K: F1-725 60%, F1-288 22%, F1-73 9.0%, F1-4 4.3%, F1-16 4.0%. That is 2.4 effective orderings, and DFT moved 34% of the weight.
volume: 19.78 Å³/atom, spread 0.07 (19.73)
share that is metallic: 1.00
r²SCAN+rVV10 gap: 0.000 eV
density of states at the Fermi level: 0.325 per eV and atom, spread 0.006 (0.328)

Polymorph F1 at 1200 K: F1-725 71%, F1-288 18%, F1-73 6.0%, F1-16 2.2%, F1-4 2.2%. That is 1.8 effective orderings, and DFT moved 29% of the weight.
volume: 19.80 Å³/atom, spread 0.06 (19.76)
share that is metallic: 1.00
r²SCAN+rVV10 gap: 0.000 eV
density of states at the Fermi level: 0.324 per eV and atom, spread 0.006 (0.327)

Polymorph F1 at 1500 K: F1-725 84%, F1-288 12%, F1-73 2.8%. That is 1.4 effective orderings, and DFT moved 16% of the weight.
volume: 19.81 Å³/atom, spread 0.04 (19.79)
share that is metallic: 1.00
r²SCAN+rVV10 gap: 0.000 eV
density of states at the Fermi level: 0.322 per eV and atom, spread 0.005 (0.324)

Polymorph F1 at 1800 K: F1-725 91%, F1-288 7.3%, F1-73 1.5%. That is 1.2 effective orderings, and DFT moved 8.3% of the weight.
volume: 19.82 Å³/atom, spread 0.03 (19.81)
share that is metallic: 1.00
r²SCAN+rVV10 gap: 0.000 eV
density of states at the Fermi level: 0.321 per eV and atom, spread 0.004 (0.322)

Polymorph S528, which is taken as one ordered structure:
volume: 19.49 Å³/atom
share that is metallic: 1.00
r²SCAN+rVV10 gap: 0.000 eV
density of states at the Fermi level: 0.336 per eV and atom

The average density of states at the Fermi level of polymorph F1 at 900 K, as each ordering's share times its value:
F1-725: 0.4448 × 0.320 = 0.1424
F1-288: 0.2447 × 0.334 = 0.0818
F1-73: 0.1305 × 0.329 = 0.0429
F1-4: 0.0914 × 0.332 = 0.0304
F1-16: 0.0768 × 0.329 = 0.0253
F1-1: 0.0118 × 0.291 = 0.0034
The sum is 0.3261 over shares of 1.0000, which gives 0.326 per eV and atom.

The mean density of states of polymorph F1 at 300 K, per eV and atom, every 0.2 eV from -8 eV, with each ordering's valence top or Fermi level at 0:
3.10 4.24 4.50 2.52 0.55 0.49 0.60 0.53 0.60 0.88 1.35 1.57 1.59 1.80 1.81 2.02 2.16 2.09 1.92 1.85 1.74 1.64 1.51 1.40 1.15 0.71 0.37 0.40 0.37 0.31 0.22 0.23 0.25 0.26 0.28 0.26 0.23 0.25 0.33 0.33 0.29 0.36 0.32 0.32 0.28 0.25 0.19 0.24 0.35 0.37 0.40 0.35 0.33 0.34 0.35 0.37 0.37 0.45 0.51 0.54 0.56 0.49 0.40 0.39 0.41 0.46 0.50 0.47 0.51

The mean density of states of polymorph F1 at 900 K, per eV and atom, every 0.2 eV from -8 eV, with each ordering's valence top or Fermi level at 0:
3.00 4.05 4.53 2.79 0.55 0.51 0.57 0.63 0.77 0.99 1.28 1.53 1.71 1.79 1.82 1.87 1.98 2.03 1.96 1.89 1.71 1.65 1.57 1.39 1.10 0.69 0.44 0.34 0.32 0.37 0.27 0.21 0.21 0.24 0.28 0.25 0.27 0.31 0.30 0.29 0.33 0.36 0.35 0.34 0.26 0.25 0.22 0.30 0.36 0.39 0.40 0.32 0.29 0.27 0.34 0.38 0.44 0.50 0.53 0.54 0.52 0.48 0.42 0.42 0.42 0.42 0.48

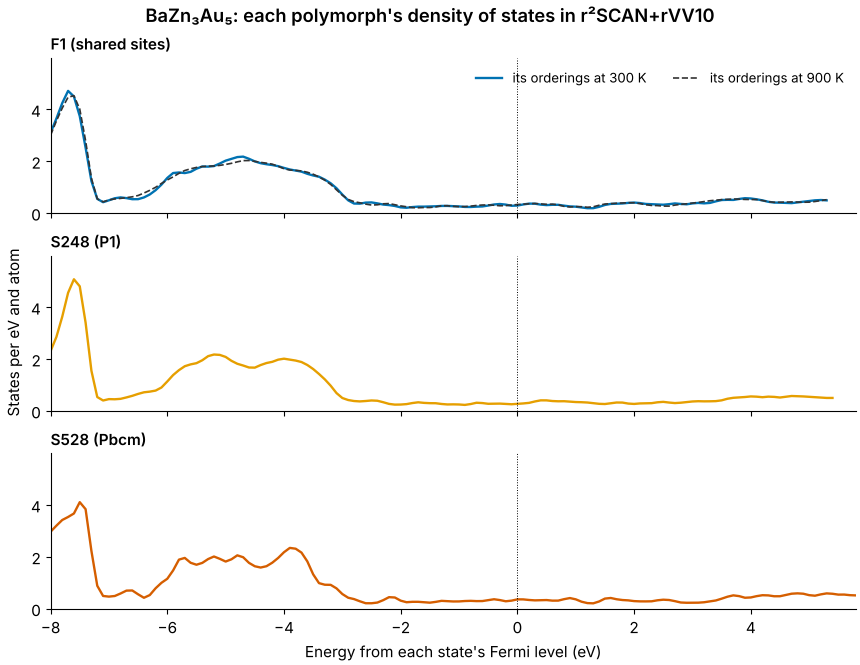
The density of states of F1, S248 and S528. F1 is averaged over its own static orderings, as weighted at 300 and 900 K. At some temperatures one state alone stands for F1. Each state's Fermi level is put at 0, and each is smeared by 0.1 eV.
